# The melt: density, structure, diffusion and viscosity: Si3SnHgSe9, polymorph S58

The nominal charges in Si3SnHgSe9 are Si +4, Sn +4, Hg +2 and Se -2.

Classical molecular dynamics of the melt in a learned interatomic potential, with diffusion from mean squared displacements and viscosity from the Green–Kubo relation. A melt has no memory of a polymorph, so this holds for the composition. The box holds 252 atoms for 246 ps, so the melt cannot part into two liquids or lose a gas as a real one might, and diffusion in so small a box is somewhat too slow. The nuclei are classical, and the potential has no explicit electrons.

A box of 252 atoms was melted at 1990 K and drawn out into a cube. Copies were run at 1.05, 1.2 and 1.35 times 1570 K, from which a slab of polymorph S58 showed signs of melting beside its melt in the runs on the crystal. The melting point may lie well below that. Each settled for 36 ps and was measured for 60 ps at zero pressure, and then ran for 150 ps at its mean volume with a weak thermostat. The time step was 3 fs.

A run is left out if it swelled to over 2.5 times the volume of the crystal at rest, as when something boils off, or if its volume drifted steadily by over 6% from the first three tenths of the measured stretch to the last three. So is any run hotter than one that swelled. A first set of runs, a third as long, had not settled. So here a run may drift by up to 12%, and must agree with the first within their combined error.

| T (K) | Volume over the crystal's | In a shorter run | Drift (%) | Kept |
| --- | --- | --- | --- | --- |
| 1650 | 1.36 ± 0.01 | 1.32 ± 0.04 | -0.4 | yes |
| 1880 | 1.39 ± 0.02 | 1.35 ± 0.05 | 0.5 | yes |
| 2120 | 1.43 ± 0.06 | 1.39 ± 0.06 | -9.4 | yes |

At 2120 K the volume still changed by over 3%, so the values there are rough.

## Density and heat capacity

The enthalpy is measured from the crystal at rest, whose volume is 26.60 Å³ per atom. Errors are from five blocks, and are doubled, since a melt's blocks are correlated. The density is 1.66054 × 79.593/V, where 79.593 is the mean atomic mass.

| T set (K) | T found (K) | Enthalpy (meV/atom) | V (Å³/atom) | Density (g/cm³) |
| --- | --- | --- | --- | --- |
| 1650 | 1668 | 637.0 ± 5.1 | 36.12 ± 0.37 | 3.659 ± 0.038 |
| 1880 | 1909 | 749.7 ± 17.9 | 36.90 ± 0.42 | 3.582 ± 0.041 |
| 2120 | 2126 | 881.0 ± 8.3 | 38.03 ± 1.58 | 3.476 ± 0.144 |

A melt that is still settling, or boiling, shows a drift. These are successive tenths of each measured stretch, as the enthalpy and V.

| Tenth | 1650 K | 1880 K | 2120 K |
| --- | --- | --- | --- |
| 1 | 639.9, 36.46 | 778.2, 35.76 | 868.6, 40.74 |
| 2 | 633.6, 36.62 | 754.2, 38.23 | 867.4, 40.15 |
| 3 | 656.2, 36.12 | 736.9, 37.70 | 887.4, 40.86 |
| 4 | 615.3, 36.61 | 735.0, 37.04 | 870.1, 37.89 |
| 5 | 630.5, 35.88 | 741.4, 36.63 | 896.1, 35.96 |
| 6 | 626.1, 36.18 | 753.8, 36.48 | 869.7, 37.40 |
| 7 | 627.2, 34.61 | 729.0, 34.91 | 869.7, 36.97 |
| 8 | 654.9, 36.30 | 721.7, 37.52 | 892.3, 36.32 |
| 9 | 634.9, 36.16 | 772.3, 38.29 | 898.3, 37.62 |
| 10 | 651.3, 36.33 | 773.5, 36.46 | 889.3, 36.37 |

A straight line's slope is Σ (T − T̄) y / Σ (T − T̄)², with the temperatures found, and its error is from the points' errors or their scatter, whichever is larger. With y = ln V the expansion is 11.73/104978 = 112 ± 92 × 10⁻⁶/K, and with y the enthalpy the heat capacity is 55804/104978 = 0.5316 meV/K per atom, or 6.17 ± 0.46 k.

## Structure

g(r) is the density of one element's atoms at a distance r from another's, over their mean density. It was gathered in steps of 0.05 Å, and is printed in steps of 0.1 Å from the first that isn't empty.

At 1650 K:

| r (Å) | Si–Si | Si–Se | Si–Sn | Si–Hg | Se–Se | Se–Sn | Se–Hg | Sn–Sn | Sn–Hg | Hg–Hg |
| --- | --- | --- | --- | --- | --- | --- | --- | --- | --- | --- |
| 1.95 | 0 | 0.08 | 0 | 0 | 0 | 0 | 0 | 0 | 0 | 0 |
| 2.05 | 0 | 1.27 | 0 | 0 | 0.01 | 0 | 0 | 0 | 0 | 0 |
| 2.15 | 0.06 | 5.51 | 0 | 0.01 | 0.10 | 0 | 0.01 | 0 | 0 | 0 |
| 2.25 | 0.26 | 9.53 | 0 | 0.07 | 0.40 | 0.04 | 0.24 | 0 | 0 | 0 |
| 2.35 | 0.41 | 8.22 | 0 | 0.28 | 0.61 | 0.28 | 1.20 | 0 | 0 | 0.06 |
| 2.45 | 0.32 | 4.40 | 0.05 | 0.35 | 0.53 | 1.10 | 2.43 | 0 | 0.04 | 0.49 |
| 2.55 | 0.29 | 1.92 | 0.04 | 0.35 | 0.30 | 2.39 | 2.66 | 0 | 0.19 | 1.18 |
| 2.65 | 0.57 | 0.75 | 0.06 | 0.25 | 0.17 | 2.94 | 2.10 | 0 | 0.29 | 1.06 |
| 2.75 | 1.09 | 0.31 | 0.11 | 0.18 | 0.13 | 2.96 | 1.58 | 0.06 | 0.41 | 1.30 |
| 2.85 | 1.64 | 0.17 | 0.20 | 0.29 | 0.15 | 2.57 | 1.21 | 0.10 | 0.60 | 1.08 |
| 2.95 | 1.94 | 0.13 | 0.38 | 0.37 | 0.23 | 2.00 | 1.04 | 0.16 | 0.66 | 0.99 |
| 3.05 | 1.92 | 0.14 | 0.66 | 0.66 | 0.36 | 1.62 | 0.95 | 0.38 | 0.78 | 0.80 |
| 3.15 | 1.62 | 0.18 | 0.90 | 0.88 | 0.56 | 1.32 | 0.95 | 0.39 | 0.84 | 0.90 |
| 3.25 | 1.43 | 0.24 | 1.21 | 1.19 | 0.84 | 1.18 | 0.94 | 0.37 | 0.79 | 1.01 |
| 3.35 | 1.21 | 0.31 | 1.37 | 1.27 | 1.25 | 1.08 | 0.98 | 0.51 | 0.81 | 0.96 |
| 3.45 | 1.25 | 0.38 | 1.53 | 1.49 | 1.60 | 0.98 | 0.99 | 0.63 | 0.98 | 1.06 |
| 3.55 | 1.32 | 0.45 | 1.77 | 1.66 | 1.93 | 0.90 | 1.03 | 0.78 | 0.93 | 1.06 |
| 3.65 | 1.25 | 0.51 | 1.62 | 1.57 | 2.12 | 0.88 | 1.00 | 0.86 | 1.07 | 0.96 |
| 3.75 | 1.17 | 0.55 | 1.65 | 1.53 | 2.19 | 0.88 | 1.04 | 0.81 | 1.03 | 0.85 |
| 3.85 | 1.00 | 0.59 | 1.53 | 1.51 | 2.11 | 0.89 | 1.07 | 0.89 | 1.14 | 1.23 |
| 3.95 | 0.80 | 0.64 | 1.48 | 1.35 | 1.93 | 0.80 | 1.03 | 0.87 | 1.13 | 0.95 |
| 4.05 | 0.61 | 0.67 | 1.42 | 1.22 | 1.66 | 0.84 | 0.98 | 0.97 | 1.14 | 1.06 |
| 4.15 | 0.43 | 0.72 | 1.39 | 1.17 | 1.40 | 0.83 | 0.98 | 0.90 | 1.18 | 1.15 |
| 4.25 | 0.38 | 0.76 | 1.29 | 1.04 | 1.17 | 0.81 | 0.96 | 0.95 | 1.18 | 0.80 |
| 4.35 | 0.30 | 0.80 | 1.16 | 0.92 | 1.01 | 0.83 | 0.95 | 1.00 | 1.08 | 0.87 |
| 4.45 | 0.27 | 0.85 | 1.09 | 0.92 | 0.89 | 0.81 | 0.93 | 0.92 | 1.07 | 1.11 |
| 4.55 | 0.26 | 0.92 | 1.10 | 0.87 | 0.81 | 0.83 | 0.93 | 1.12 | 1.08 | 0.80 |
| 4.65 | 0.29 | 0.94 | 0.93 | 0.89 | 0.77 | 0.85 | 0.88 | 1.00 | 1.05 | 0.90 |
| 4.75 | 0.30 | 0.99 | 0.99 | 0.86 | 0.74 | 0.86 | 0.90 | 0.95 | 0.98 | 1.01 |
| 4.85 | 0.32 | 1.03 | 0.92 | 0.89 | 0.75 | 0.87 | 0.93 | 0.92 | 1.06 | 0.83 |
| 4.95 | 0.39 | 1.07 | 0.88 | 0.93 | 0.75 | 0.90 | 0.90 | 0.93 | 1.05 | 0.99 |
| 5.05 | 0.43 | 1.07 | 0.91 | 0.94 | 0.74 | 0.93 | 0.95 | 1.04 | 1.05 | 0.85 |
| 5.15 | 0.49 | 1.10 | 0.92 | 0.99 | 0.74 | 0.95 | 0.95 | 1.01 | 1.08 | 0.91 |
| 5.25 | 0.56 | 1.09 | 0.88 | 1.01 | 0.76 | 1.01 | 1.03 | 0.90 | 1.09 | 0.95 |
| 5.35 | 0.60 | 1.10 | 0.91 | 1.00 | 0.78 | 1.03 | 1.07 | 0.94 | 1.07 | 0.93 |
| 5.45 | 0.66 | 1.15 | 0.88 | 1.04 | 0.80 | 1.04 | 1.04 | 0.99 | 1.04 | 0.98 |
| 5.55 | 0.77 | 1.12 | 0.87 | 1.05 | 0.83 | 1.06 | 1.10 | 0.99 | 1.02 | 0.98 |
| 5.65 | 0.85 | 1.11 | 0.91 | 1.04 | 0.84 | 1.10 | 1.10 | 1.03 | 1.07 | 1.07 |
| 5.75 | 0.91 | 1.09 | 0.97 | 1.06 | 0.85 | 1.07 | 1.09 | 0.98 | 1.08 | 0.98 |
| 5.85 | 0.95 | 1.04 | 0.92 | 1.10 | 0.89 | 1.10 | 1.06 | 1.00 | 1.12 | 1.01 |
| 5.95 | 1.00 | 1.01 | 0.94 | 1.10 | 0.90 | 1.08 | 1.04 | 0.85 | 1.05 | 0.91 |

At 1880 K:

| r (Å) | Si–Si | Si–Se | Si–Sn | Si–Hg | Se–Se | Se–Sn | Se–Hg | Sn–Sn | Sn–Hg | Hg–Hg |
| --- | --- | --- | --- | --- | --- | --- | --- | --- | --- | --- |
| 1.95 | 0 | 0.18 | 0 | 0 | 0 | 0 | 0 | 0 | 0 | 0 |
| 2.05 | 0.01 | 1.63 | 0 | 0 | 0.02 | 0 | 0 | 0 | 0 | 0 |
| 2.15 | 0.13 | 5.49 | 0 | 0.01 | 0.14 | 0 | 0.02 | 0 | 0 | 0 |
| 2.25 | 0.29 | 8.41 | 0 | 0.15 | 0.43 | 0.04 | 0.28 | 0 | 0 | 0 |
| 2.35 | 0.40 | 7.44 | 0 | 0.34 | 0.63 | 0.36 | 1.09 | 0 | 0 | 0.04 |
| 2.45 | 0.48 | 4.36 | 0.05 | 0.57 | 0.57 | 1.19 | 2.12 | 0 | 0.02 | 0.24 |
| 2.55 | 0.41 | 2.17 | 0.07 | 0.57 | 0.37 | 2.16 | 2.35 | 0 | 0.25 | 0.91 |
| 2.65 | 0.63 | 1.00 | 0.13 | 0.38 | 0.25 | 2.75 | 2.05 | 0.03 | 0.48 | 1.19 |
| 2.75 | 1.02 | 0.50 | 0.20 | 0.35 | 0.20 | 2.87 | 1.57 | 0.13 | 0.79 | 1.23 |
| 2.85 | 1.35 | 0.27 | 0.33 | 0.39 | 0.23 | 2.46 | 1.27 | 0.21 | 0.90 | 1.23 |
| 2.95 | 1.66 | 0.22 | 0.51 | 0.55 | 0.30 | 2.00 | 1.13 | 0.36 | 0.84 | 1.25 |
| 3.05 | 1.64 | 0.21 | 0.69 | 0.63 | 0.45 | 1.73 | 1.04 | 0.48 | 0.89 | 0.95 |
| 3.15 | 1.52 | 0.24 | 0.97 | 0.78 | 0.65 | 1.42 | 1.00 | 0.67 | 0.93 | 1.31 |
| 3.25 | 1.39 | 0.30 | 1.17 | 1.05 | 0.88 | 1.23 | 1.00 | 0.69 | 0.92 | 1.16 |
| 3.35 | 1.34 | 0.35 | 1.41 | 1.27 | 1.24 | 1.12 | 1.00 | 0.62 | 0.94 | 1.15 |
| 3.45 | 1.31 | 0.42 | 1.45 | 1.26 | 1.52 | 1.05 | 1.05 | 0.75 | 1.01 | 1.32 |
| 3.55 | 1.31 | 0.49 | 1.49 | 1.34 | 1.81 | 1.00 | 1.04 | 0.93 | 0.90 | 1.31 |
| 3.65 | 1.25 | 0.56 | 1.56 | 1.38 | 1.98 | 0.91 | 0.99 | 0.94 | 0.93 | 1.25 |
| 3.75 | 1.21 | 0.58 | 1.47 | 1.36 | 2.04 | 0.85 | 1.07 | 0.85 | 1.02 | 0.99 |
| 3.85 | 1.08 | 0.65 | 1.42 | 1.37 | 1.97 | 0.91 | 1.06 | 0.98 | 1.17 | 1.16 |
| 3.95 | 0.90 | 0.67 | 1.44 | 1.33 | 1.80 | 0.90 | 1.01 | 1.16 | 1.01 | 1.07 |
| 4.05 | 0.77 | 0.71 | 1.30 | 1.18 | 1.59 | 0.86 | 1.00 | 0.90 | 1.03 | 1.20 |
| 4.15 | 0.59 | 0.74 | 1.30 | 1.09 | 1.40 | 0.86 | 1.00 | 0.96 | 1.11 | 0.96 |
| 4.25 | 0.50 | 0.78 | 1.22 | 1.10 | 1.18 | 0.82 | 0.97 | 0.89 | 1.06 | 1.16 |
| 4.35 | 0.41 | 0.81 | 1.13 | 1.03 | 1.04 | 0.85 | 0.91 | 1.00 | 1.02 | 1.11 |
| 4.45 | 0.38 | 0.85 | 1.14 | 1.01 | 0.92 | 0.86 | 0.92 | 1.14 | 0.90 | 1.20 |
| 4.55 | 0.36 | 0.89 | 1.06 | 1.01 | 0.85 | 0.85 | 0.91 | 1.13 | 1.00 | 1.06 |
| 4.65 | 0.37 | 0.92 | 0.95 | 0.97 | 0.81 | 0.85 | 0.90 | 1.06 | 0.98 | 1.00 |
| 4.75 | 0.39 | 0.98 | 0.98 | 0.94 | 0.78 | 0.89 | 0.87 | 1.03 | 1.09 | 0.84 |
| 4.85 | 0.38 | 1.01 | 0.92 | 0.96 | 0.77 | 0.89 | 0.89 | 0.96 | 1.08 | 1.11 |
| 4.95 | 0.45 | 1.03 | 0.94 | 0.96 | 0.77 | 0.89 | 0.93 | 0.95 | 1.06 | 0.94 |
| 5.05 | 0.49 | 1.06 | 0.90 | 0.95 | 0.77 | 0.96 | 0.95 | 1.00 | 0.95 | 0.86 |
| 5.15 | 0.55 | 1.09 | 0.95 | 1.01 | 0.78 | 0.96 | 0.94 | 0.93 | 1.02 | 0.98 |
| 5.25 | 0.57 | 1.10 | 0.91 | 1.02 | 0.79 | 0.98 | 0.98 | 0.99 | 0.98 | 1.04 |
| 5.35 | 0.66 | 1.12 | 0.92 | 1.06 | 0.82 | 1.00 | 1.01 | 0.96 | 1.00 | 0.99 |
| 5.45 | 0.73 | 1.13 | 0.91 | 1.03 | 0.83 | 1.03 | 1.03 | 1.03 | 1.03 | 1.01 |
| 5.55 | 0.79 | 1.13 | 0.94 | 1.04 | 0.86 | 1.03 | 1.08 | 0.95 | 0.98 | 0.96 |
| 5.65 | 0.86 | 1.09 | 0.94 | 1.03 | 0.87 | 1.08 | 1.06 | 0.95 | 1.05 | 1.03 |
| 5.75 | 0.92 | 1.09 | 0.93 | 1.06 | 0.89 | 1.07 | 1.08 | 1.05 | 1.02 | 0.94 |
| 5.85 | 0.94 | 1.05 | 0.93 | 1.01 | 0.90 | 1.11 | 1.06 | 1.01 | 0.95 | 0.99 |
| 5.95 | 0.98 | 1.01 | 0.93 | 1.04 | 0.92 | 1.09 | 1.08 | 1.01 | 1.06 | 1.02 |

At 2120 K:

| r (Å) | Si–Si | Si–Se | Si–Sn | Si–Hg | Se–Se | Se–Sn | Se–Hg | Sn–Sn | Sn–Hg | Hg–Hg |
| --- | --- | --- | --- | --- | --- | --- | --- | --- | --- | --- |
| 1.85 | 0 | 0.01 | 0 | 0 | 0 | 0 | 0 | 0 | 0 | 0 |
| 1.95 | 0 | 0.26 | 0 | 0 | 0 | 0 | 0 | 0 | 0 | 0 |
| 2.05 | 0.04 | 1.93 | 0 | 0 | 0.03 | 0 | 0 | 0 | 0 | 0 |
| 2.15 | 0.17 | 5.32 | 0 | 0.02 | 0.21 | 0.01 | 0.03 | 0 | 0 | 0 |
| 2.25 | 0.57 | 7.58 | 0 | 0.15 | 0.51 | 0.08 | 0.25 | 0 | 0 | 0.02 |
| 2.35 | 0.67 | 6.55 | 0.03 | 0.31 | 0.75 | 0.47 | 0.98 | 0 | 0.02 | 0.09 |
| 2.45 | 0.72 | 4.09 | 0.07 | 0.53 | 0.66 | 1.27 | 1.71 | 0 | 0.07 | 0.31 |
| 2.55 | 0.58 | 2.26 | 0.17 | 0.57 | 0.46 | 2.12 | 1.94 | 0.02 | 0.21 | 1.07 |
| 2.65 | 0.67 | 1.25 | 0.24 | 0.58 | 0.33 | 2.60 | 1.82 | 0.07 | 0.41 | 1.33 |
| 2.75 | 0.93 | 0.70 | 0.33 | 0.41 | 0.29 | 2.73 | 1.55 | 0.10 | 0.72 | 1.78 |
| 2.85 | 1.20 | 0.47 | 0.46 | 0.42 | 0.31 | 2.52 | 1.27 | 0.18 | 0.86 | 1.76 |
| 2.95 | 1.36 | 0.37 | 0.52 | 0.61 | 0.39 | 2.15 | 1.13 | 0.27 | 0.79 | 1.76 |
| 3.05 | 1.41 | 0.33 | 0.79 | 0.67 | 0.54 | 1.69 | 1.11 | 0.43 | 1.07 | 1.52 |
| 3.15 | 1.45 | 0.36 | 0.96 | 0.81 | 0.71 | 1.49 | 1.04 | 0.39 | 0.98 | 1.40 |
| 3.25 | 1.29 | 0.39 | 1.02 | 0.88 | 0.94 | 1.27 | 1.01 | 0.68 | 0.96 | 1.48 |
| 3.35 | 1.26 | 0.46 | 1.18 | 0.99 | 1.21 | 1.17 | 1.03 | 0.68 | 1.06 | 1.34 |
| 3.45 | 1.25 | 0.51 | 1.34 | 1.17 | 1.46 | 1.01 | 1.00 | 0.73 | 1.01 | 1.40 |
| 3.55 | 1.28 | 0.58 | 1.41 | 1.20 | 1.69 | 0.99 | 1.01 | 0.94 | 1.13 | 1.31 |
| 3.65 | 1.22 | 0.64 | 1.31 | 1.21 | 1.82 | 0.95 | 1.07 | 0.81 | 0.98 | 1.29 |
| 3.75 | 1.12 | 0.70 | 1.43 | 1.29 | 1.85 | 0.95 | 1.03 | 0.87 | 1.18 | 1.27 |
| 3.85 | 1.06 | 0.72 | 1.38 | 1.14 | 1.83 | 0.92 | 1.02 | 1.07 | 1.00 | 1.14 |
| 3.95 | 1.02 | 0.73 | 1.30 | 1.16 | 1.71 | 0.89 | 1.04 | 1.04 | 1.05 | 1.13 |
| 4.05 | 0.79 | 0.76 | 1.28 | 1.13 | 1.52 | 0.87 | 0.99 | 1.09 | 1.10 | 1.19 |
| 4.15 | 0.72 | 0.77 | 1.22 | 1.04 | 1.38 | 0.89 | 0.96 | 1.03 | 0.99 | 1.06 |
| 4.25 | 0.60 | 0.79 | 1.18 | 0.96 | 1.20 | 0.85 | 0.96 | 1.15 | 1.03 | 1.15 |
| 4.35 | 0.56 | 0.82 | 1.16 | 1.08 | 1.07 | 0.84 | 0.94 | 1.02 | 0.99 | 0.93 |
| 4.45 | 0.56 | 0.86 | 1.13 | 0.91 | 0.94 | 0.85 | 0.93 | 1.12 | 1.11 | 1.10 |
| 4.55 | 0.51 | 0.87 | 1.04 | 0.99 | 0.90 | 0.88 | 0.90 | 1.10 | 1.12 | 1.06 |
| 4.65 | 0.55 | 0.92 | 1.01 | 0.96 | 0.85 | 0.85 | 0.90 | 1.17 | 0.94 | 0.94 |
| 4.75 | 0.53 | 0.96 | 0.99 | 0.97 | 0.83 | 0.89 | 0.92 | 1.06 | 0.99 | 0.96 |
| 4.85 | 0.56 | 1.00 | 1.05 | 0.95 | 0.80 | 0.87 | 0.93 | 1.11 | 1.03 | 1.07 |
| 4.95 | 0.59 | 1.04 | 0.93 | 0.96 | 0.81 | 0.90 | 0.93 | 1.12 | 1.02 | 1.08 |
| 5.05 | 0.62 | 1.08 | 0.98 | 1.03 | 0.81 | 0.93 | 0.96 | 1.11 | 0.99 | 0.88 |
| 5.15 | 0.66 | 1.08 | 0.96 | 1.03 | 0.81 | 0.94 | 0.98 | 1.05 | 0.91 | 1.03 |
| 5.25 | 0.71 | 1.10 | 0.94 | 1.02 | 0.85 | 0.99 | 0.96 | 1.07 | 1.03 | 1.23 |
| 5.35 | 0.77 | 1.11 | 0.92 | 1.03 | 0.85 | 1.01 | 1.00 | 1.05 | 1.03 | 1.04 |
| 5.45 | 0.80 | 1.12 | 0.93 | 1.05 | 0.87 | 1.04 | 1.02 | 1.09 | 1.06 | 1.09 |
| 5.55 | 0.87 | 1.11 | 0.96 | 0.98 | 0.89 | 1.07 | 1.08 | 1.09 | 1.01 | 1.11 |
| 5.65 | 0.89 | 1.10 | 0.93 | 1.03 | 0.92 | 1.05 | 1.01 | 1.00 | 1.08 | 1.09 |
| 5.75 | 0.90 | 1.08 | 0.96 | 1.01 | 0.92 | 1.05 | 1.08 | 0.93 | 1.03 | 1.04 |
| 5.85 | 0.95 | 1.04 | 0.96 | 1.02 | 0.92 | 1.06 | 1.07 | 0.94 | 0.96 | 1.03 |
| 5.95 | 0.97 | 1.03 | 0.99 | 1.01 | 0.95 | 1.08 | 1.05 | 0.99 | 1.02 | 0.94 |

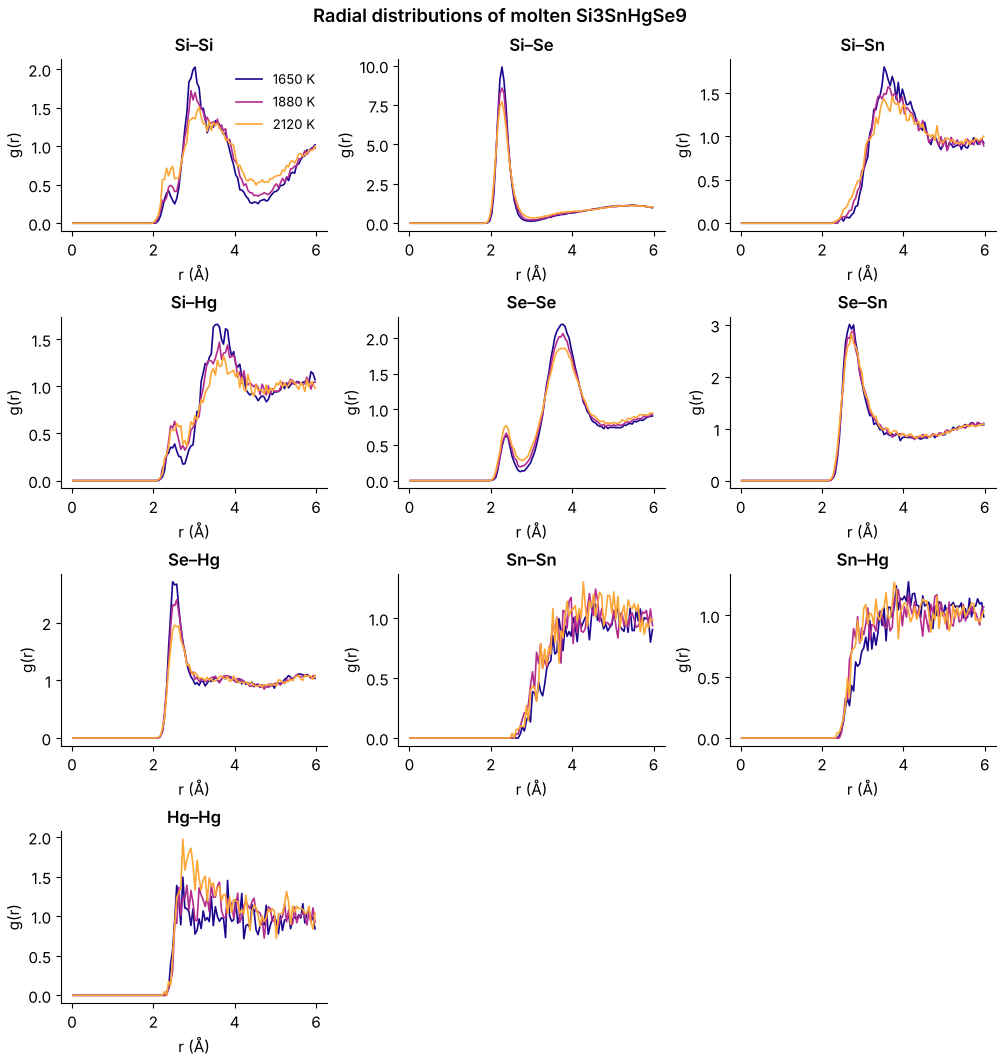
The radial distribution of each pair of elements in molten Si3SnHgSe9, at 1650, 1880 and 2120 K.

The number of neighbours is the integral of 4πr²ρ g(r) out to the minimum after the first peak, on the finer steps. A peak under 0.8 doesn't count, and a pair is left out unless g(r), smoothed, then falls to under 1 and under 0.6 of the peak within the range gathered.

| T (K) | Pair | Peak (Å) | Height | Minimum (Å) | Of the second round the first | Of the first round the second |
| --- | --- | --- | --- | --- | --- | --- |
| 1650 | Si–Si | 3.03 | 2.0 | 4.50 | 1.79 | 1.79 |
| 1880 | Si–Si | 2.93 | 1.7 | 4.60 | 1.88 | 1.88 |
| 2120 | Si–Si | 3.12 | 1.5 | 4.55 | 1.86 | 1.86 |
| 1650 | Si–Se | 2.27 | 9.9 | 3.00 | 3.89 | 1.30 |
| 1880 | Si–Se | 2.27 | 8.6 | 3.05 | 3.78 | 1.26 |
| 2120 | Si–Se | 2.27 | 7.7 | 3.05 | 3.61 | 1.20 |
| 1650 | Si–Sn | 3.53 | 1.8 | 5.55 | 1.34 | 4.03 |
| 1880 | Si–Sn | 3.62 | 1.6 | 5.10 | 1.02 | 3.05 |
| 1650 | Si–Hg | 3.58 | 1.7 | 4.80 | 0.83 | 2.48 |
| 1650 | Se–Se | 3.78 | 2.2 | 4.90 | 8.70 | 8.70 |
| 1880 | Se–Se | 3.78 | 2.1 | 4.85 | 8.27 | 8.27 |
| 2120 | Se–Se | 3.83 | 1.9 | 4.95 | 8.43 | 8.43 |
| 1650 | Se–Sn | 2.68 | 3.0 | 4.45 | 0.74 | 6.64 |
| 1880 | Se–Sn | 2.78 | 2.9 | 4.30 | 0.68 | 6.09 |
| 2120 | Se–Sn | 2.73 | 2.8 | 4.35 | 0.68 | 6.16 |
| 1650 | Se–Hg | 2.48 | 2.7 | 4.55 | 0.76 | 6.82 |
| 1880 | Se–Hg | 2.58 | 2.4 | 4.45 | 0.70 | 6.26 |
| 2120 | Se–Hg | 2.53 | 2.0 | 4.60 | 0.73 | 6.53 |
| 2120 | Hg–Hg | 2.93 | 1.9 | 5.05 | 1.05 | 1.05 |

The same integral, out to about a covalent bond's length, shows bonds between elements that were given negative nominal charges, which those charges don't allow for. The crystal's are counted for as many atoms. All runs began from one melt, so any beyond the crystal's may have formed while that was made.

| T (K) | Pair | Within (Å) | Bonds in the box |
| --- | --- | --- | --- |
| crystal at rest | Se–Se | 2.75 | 0.0 |
| 1650 | Se–Se | 2.75 | 22.9 |
| 1880 | Se–Se | 2.75 | 26.0 |
| 2120 | Se–Se | 2.75 | 31.3 |

## Diffusion

The mean squared displacement of Si, in Å²:

| Time (ps) | 1650 K | 1880 K | 2120 K |
| --- | --- | --- | --- |
| 0.1 | 0.25 | 0.34 | 0.46 |
| 0.2 | 0.49 | 0.68 | 0.97 |
| 0.4 | 0.92 | 1.33 | 2.02 |
| 0.7 | 1.55 | 2.33 | 3.71 |
| 1.2 | 2.42 | 3.89 | 6.57 |
| 2.3 | 4.00 | 7.04 | 12.89 |
| 4.3 | 6.30 | 12.30 | 24.05 |
| 8.0 | 10.41 | 22.32 | 44.79 |
| 15.0 | 18.29 | 41.07 | 83.89 |
| 22.5 | 25.94 | 61.06 | 125.43 |
| 30.0 | 33.88 | 81.62 | 166.39 |
| 37.5 | 42.58 | 102.73 | 208.71 |
| 45.0 | 51.26 | 123.31 | 250.42 |
| 52.5 | 60.02 | 144.05 | 297.94 |
| 60.0 | 67.03 | 163.71 | 342.07 |

The mean squared displacement of Se, in Å²:

| Time (ps) | 1650 K | 1880 K | 2120 K |
| --- | --- | --- | --- |
| 0.1 | 0.33 | 0.39 | 0.45 |
| 0.2 | 0.76 | 0.95 | 1.18 |
| 0.4 | 1.53 | 2.03 | 2.70 |
| 0.7 | 2.54 | 3.57 | 5.05 |
| 1.2 | 3.92 | 5.90 | 8.85 |
| 2.3 | 6.35 | 10.44 | 16.81 |
| 4.3 | 9.97 | 17.89 | 30.31 |
| 8.0 | 16.14 | 31.23 | 55.29 |
| 15.0 | 27.21 | 55.25 | 101.69 |
| 22.5 | 38.18 | 79.55 | 150.86 |
| 30.0 | 49.19 | 102.90 | 197.50 |
| 37.5 | 60.50 | 126.99 | 244.79 |
| 45.0 | 71.99 | 151.52 | 296.39 |
| 52.5 | 82.31 | 174.80 | 346.94 |
| 60.0 | 91.09 | 199.86 | 398.94 |

The mean squared displacement of Sn, in Å²:

| Time (ps) | 1650 K | 1880 K | 2120 K |
| --- | --- | --- | --- |
| 0.1 | 0.26 | 0.31 | 0.35 |
| 0.2 | 0.75 | 0.90 | 1.06 |
| 0.4 | 1.77 | 2.27 | 2.80 |
| 0.7 | 3.16 | 4.30 | 5.60 |
| 1.2 | 5.20 | 7.55 | 10.40 |
| 2.3 | 9.04 | 14.27 | 20.94 |
| 4.3 | 15.31 | 26.14 | 39.90 |
| 8.0 | 27.03 | 47.63 | 76.61 |
| 15.0 | 49.15 | 89.51 | 146.85 |
| 22.5 | 73.23 | 130.98 | 222.30 |
| 30.0 | 99.18 | 179.27 | 296.20 |
| 37.5 | 125.41 | 225.34 | 357.41 |
| 45.0 | 147.44 | 269.89 | 433.06 |
| 52.5 | 169.71 | 306.68 | 512.71 |
| 60.0 | 191.82 | 360.11 | 607.66 |

The mean squared displacement of Hg, in Å²:

| Time (ps) | 1650 K | 1880 K | 2120 K |
| --- | --- | --- | --- |
| 0.1 | 0.17 | 0.20 | 0.23 |
| 0.2 | 0.60 | 0.71 | 0.80 |
| 0.4 | 1.76 | 2.20 | 2.57 |
| 0.7 | 3.54 | 4.73 | 5.87 |
| 1.2 | 6.17 | 8.91 | 11.94 |
| 2.3 | 11.30 | 17.65 | 25.76 |
| 4.3 | 19.66 | 33.59 | 50.89 |
| 8.0 | 35.42 | 64.57 | 96.86 |
| 15.0 | 66.30 | 123.89 | 181.64 |
| 22.5 | 100.47 | 186.45 | 273.94 |
| 30.0 | 135.58 | 251.64 | 376.91 |
| 37.5 | 172.35 | 321.84 | 476.83 |
| 45.0 | 208.78 | 400.60 | 599.14 |
| 52.5 | 242.03 | 493.23 | 713.76 |
| 60.0 | 272.95 | 593.56 | 825.34 |

D is a sixth of the slope between a tenth and four tenths of the run, with an error from resampling the atoms. The table has it in 10⁻⁵ cm²/s, which is a tenth of an Å²/ps.

| Element | 1650 K | 1880 K | 2120 K |
| --- | --- | --- | --- |
| Si | 1.84 ± 0.16 | 4.57 ± 0.48 | 9.56 ± 0.93 |
| Se | 2.40 ± 0.15 | 5.34 ± 0.28 | 10.98 ± 0.56 |
| Sn | 5.31 ± 0.81 | 9.96 ± 1.47 | 16.68 ± 2.78 |
| Hg | 7.75 ± 1.04 | 17.24 ± 2.51 | 24.09 ± 3.55 |

## Viscosity

The viscosity is V/kT times the integral of a shear stress's correlation with itself. Five independent shear stresses were followed, each in two halves of the run, and the error is the standard error of those ten. The table has the integral in mPa s against its upper limit.

| Limit (ps) | 1650 K | 1880 K | 2120 K |
| --- | --- | --- | --- |
| 0.2 | 0.87 ± 0.04 | 0.70 ± 0.03 | 0.58 ± 0.02 |
| 0.4 | 1.09 ± 0.06 | 0.87 ± 0.04 | 0.65 ± 0.03 |
| 0.6 | 1.21 ± 0.07 | 0.92 ± 0.06 | 0.68 ± 0.03 |
| 0.8 | 1.32 ± 0.08 | 0.98 ± 0.08 | 0.66 ± 0.04 |
| 1.0 | 1.36 ± 0.10 | 1.03 ± 0.09 | 0.66 ± 0.05 |
| 1.2 | 1.45 ± 0.11 | 1.11 ± 0.12 | 0.68 ± 0.04 |
| 1.4 | 1.52 ± 0.10 | 1.16 ± 0.12 | 0.66 ± 0.05 |
| 1.6 | 1.55 ± 0.12 | 1.20 ± 0.12 | 0.69 ± 0.06 |
| 1.8 | 1.61 ± 0.13 | 1.22 ± 0.13 | 0.67 ± 0.06 |
| 2.0 | 1.66 ± 0.14 | 1.26 ± 0.14 | 0.65 ± 0.07 |
| 2.2 | 1.70 ± 0.15 | 1.29 ± 0.15 | 0.66 ± 0.06 |
| 2.4 | 1.71 ± 0.17 | 1.28 ± 0.17 | 0.67 ± 0.07 |
| 2.6 | 1.77 ± 0.17 | 1.29 ± 0.17 | 0.65 ± 0.08 |
| 2.8 | 1.80 ± 0.19 | 1.31 ± 0.19 | 0.68 ± 0.08 |
| 3.0 | 1.81 ± 0.20 | 1.34 ± 0.20 | 0.69 ± 0.09 |
| 3.2 | 1.87 ± 0.22 | 1.37 ± 0.21 | 0.65 ± 0.09 |
| 3.4 | 1.89 ± 0.22 | 1.40 ± 0.23 | 0.65 ± 0.09 |
| 3.6 | 1.88 ± 0.23 | 1.44 ± 0.24 | 0.65 ± 0.10 |
| 3.8 | 1.89 ± 0.23 | 1.45 ± 0.25 | 0.65 ± 0.10 |
| 4.0 | 1.91 ± 0.24 | 1.46 ± 0.26 | 0.66 ± 0.10 |

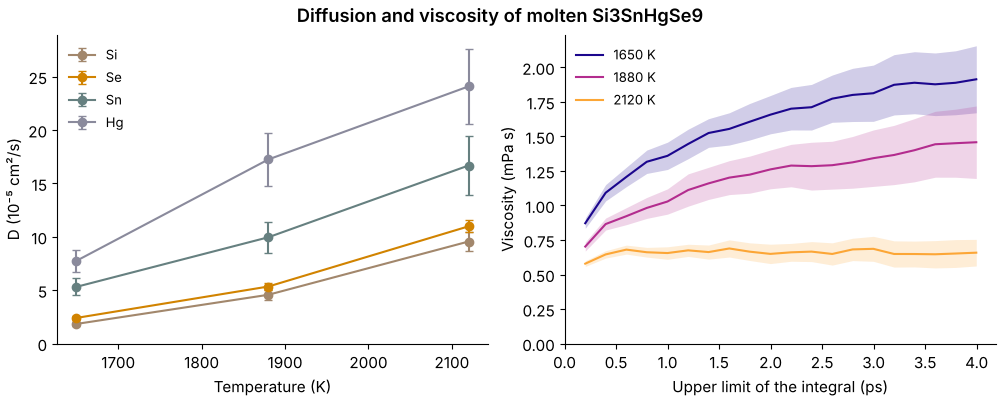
Each element's diffusion coefficient in molten Si3SnHgSe9 against temperature (left), and the Green–Kubo integral of its shear stress with its standard error (right). Its noise grows with the limit, so a viscosity is read from the first stretch that rises by under 15%, if there is one, and leaves out any later drift.

Noise grows with the limit, so the value taken is the mean over the first stretch, from 0.6, 1, 1.4 or 2 ps to twice that, in which the integral rises by under 15%. Half that stretch's change is added to its error in quadrature. Failing such a stretch the last is used, and gives only a lower limit if the rise is larger than the error. At 1650 K it is over 1.81 ± 0.24 mPa s, from 2 to 4 ps. At 1880 K it is 1.25 ± 0.17 mPa s, from 1.4 to 2.8 ps. At 2120 K it is 0.67 ± 0.04 mPa s, from 0.6 to 1.2 ps.
